# Thermal conductivity of the lattice: ZnSb12O19, polymorph S1

The DFT runs are in VASP (r²SCAN+rVV10).

The nominal charges in ZnSb12O19 are Zn +2, Sb +3 and O -2.

The phonons here are calculated in the learned interatomic potential that was used for the structure search.

Phonons carry heat in two ways. Each mode travels as a particle until it is scattered, which gives κ = Σ c·v·v·τ/V from its heat capacity c, group velocity v and lifetime τ. Where branches lie closer together than their widths, heat also passes between them like a wave. That second part, the coherence, comes from the terms of the Green–Kubo formula that join two different branches at one wave vector, each weighted by a Lorentzian of their difference in frequency with the sum of their widths. It is negligible in simple crystals, but its share grows with temperature, and it can dominate in large or soft cells. Both need the modes' widths, and so the cubic part of the energy.

Polymorph S1's values are those of ordering S1 (P1, 64 atoms) alone. It stands for 100% of the weight at 300 K, which is its own and that of any other orderings that weren't calculated and are assigned to it. It is periodic, so disorder among the sites isn't included.

## Polymorph S1

The structure (64 atoms in the primitive cell) is at rest in the potential, and its harmonic constants come from a supercell of 2496 atoms.

### How anharmonic it is

Six supercells were drawn at each temperature from the harmonic phonons' own distribution of displacements, with zero-point motion and without modes under 0.3 THz. The measure is the rms of the force that the harmonic constants miss, over the rms of the whole force. The test's supercell is smaller than the phonons', and has harmonic constants of its own. Perturbation theory is taken here to be rough where that passes 0.4.

| T (K) | All atoms | O | Zn | Sb |
| --- | --- | --- | --- | --- |
| 100 | 0.190 | 0.173 | 0.285 | 0.208 |
| 300 | 0.265 | 0.256 | 0.274 | 0.277 |
| 600 | 0.358 | 0.356 | 0.470 | 0.353 |

### Third-order force constants

Each atom of the primitive cell was moved by ±0.03 Å along each axis, together with each atom within 5.69 Å of it, in a supercell of 128 atoms. That took 106,992 supercells. From the force F on a third atom, Φ = −[F(+,+) − F(+,−) − F(−,+) + F(−,−)]/(4h²), where h is the step. The constants were kept for the 71,146 ordered sets of three atoms, the first in the primitive cell, that all lie within that range of one another. They should not depend on the order of the three, and averaging over the orders changed them by 0.63%. They should also sum to zero over any one atom, since moving the whole crystal costs nothing. The cut-off breaks that rule slightly, and restoring it changed them by 1.00%.

### Widths

A mode decays into two others, or merges with one, at a rate given by the golden rule, and its width is that rate over 2π. The sum runs over a mesh of 64 wave vectors, of which 36 are distinct, with tetrahedra for the conservation of energy. Natural isotopes add a width that doesn't depend on temperature. Widths here are full widths in THz, and a lifetime is τ = 1/(2π × width). These are the optical modes at Γ. The rule fails for a mode that is wider than its frequency, and overstates the isotopes' width in a flat branch. No separate long-range electric term is added to the phonons, so the splitting of longitudinal from transverse optical modes is missing at Γ and rough near it.

| Mode | THz | Width at 100 K | 300 K | 600 K | From isotopes | Lifetime at 300 K (ps) |
| --- | --- | --- | --- | --- | --- | --- |
| 4 | 1.11 | 0.0077 | 0.0287 | 0.0592 | 0.0000 | 5.55 |
| 5 | 1.16 | 0.0064 | 0.0234 | 0.0483 | 0.0000 | 6.79 |
| 6 | 1.24 | 0.0082 | 0.0297 | 0.0611 | 0.0000 | 5.35 |
| 7 | 1.30 | 0.0133 | 0.0496 | 0.1028 | 0.0000 | 3.21 |
| 8 | 1.34 | 0.0162 | 0.0598 | 0.1231 | 0.0001 | 2.66 |
| 9 | 1.43 | 0.0138 | 0.0515 | 0.1062 | 0.0000 | 3.09 |
| 10 | 1.50 | 0.0097 | 0.0361 | 0.0748 | 0.0001 | 4.40 |
| 11 | 1.52 | 0.0140 | 0.0521 | 0.1074 | 0.0001 | 3.05 |
| 12 | 1.59 | 0.0167 | 0.0618 | 0.1280 | 0.0001 | 2.57 |
| 13 | 1.68 | 0.0125 | 0.0467 | 0.0969 | 0.0001 | 3.40 |
| 14 | 1.74 | 0.0163 | 0.0609 | 0.1261 | 0.0001 | 2.61 |
| 15 | 1.81 | 0.0136 | 0.0519 | 0.1076 | 0.0001 | 3.06 |
| 16 | 1.87 | 0.0116 | 0.0436 | 0.0904 | 0.0002 | 3.63 |
| 17 | 1.89 | 0.0146 | 0.0562 | 0.1173 | 0.0001 | 2.83 |
| 18 | 1.94 | 0.0170 | 0.0648 | 0.1342 | 0.0002 | 2.45 |
| 19 | 2.05 | 0.0169 | 0.0626 | 0.1294 | 0.0003 | 2.53 |
| 20 | 2.10 | 0.0142 | 0.0525 | 0.1086 | 0.0001 | 3.02 |
| 21 | 2.13 | 0.0127 | 0.0483 | 0.1004 | 0.0001 | 3.29 |
| 22 | 2.17 | 0.0147 | 0.0551 | 0.1146 | 0.0000 | 2.89 |
| 23 | 2.31 | 0.0154 | 0.0558 | 0.1153 | 0.0002 | 2.84 |
| 24 | 2.34 | 0.0188 | 0.0680 | 0.1402 | 0.0002 | 2.34 |
| 25 | 2.46 | 0.0200 | 0.0728 | 0.1503 | 0.0002 | 2.18 |
| 26 | 2.51 | 0.0170 | 0.0621 | 0.1285 | 0.0002 | 2.55 |
| 27 | 2.57 | 0.0215 | 0.0787 | 0.1624 | 0.0002 | 2.02 |
| 28 | 2.60 | 0.0170 | 0.0621 | 0.1285 | 0.0002 | 2.56 |
| 29 | 2.67 | 0.0221 | 0.0835 | 0.1742 | 0.0002 | 1.90 |
| 30 | 2.75 | 0.0187 | 0.0687 | 0.1423 | 0.0004 | 2.30 |
| 31 | 2.76 | 0.0274 | 0.0969 | 0.1993 | 0.0003 | 1.64 |
| 32 | 2.84 | 0.0236 | 0.0872 | 0.1813 | 0.0003 | 1.82 |
| 33 | 2.93 | 0.0281 | 0.1006 | 0.2076 | 0.0008 | 1.57 |
| 34 | 2.95 | 0.0265 | 0.0968 | 0.2001 | 0.0004 | 1.64 |
| 35 | 3.04 | 0.0273 | 0.0975 | 0.2016 | 0.0003 | 1.63 |
| 36 | 3.07 | 0.0507 | 0.1801 | 0.3702 | 0.0002 | 0.883 |
| 37 | 3.12 | 0.0343 | 0.1196 | 0.2462 | 0.0001 | 1.33 |
| 38 | 3.21 | 0.0314 | 0.1139 | 0.2361 | 0.0006 | 1.39 |
| 39 | 3.24 | 0.0265 | 0.0990 | 0.2075 | 0.0002 | 1.60 |
| 40 | 3.34 | 0.0320 | 0.1148 | 0.2379 | 0.0018 | 1.37 |
| 41 | 3.38 | 0.0329 | 0.1199 | 0.2490 | 0.0004 | 1.32 |
| 42 | 3.39 | 0.0360 | 0.1253 | 0.2573 | 0.0011 | 1.26 |
| 43 | 3.47 | 0.0354 | 0.1248 | 0.2581 | 0.0004 | 1.27 |
| 44 | 3.60 | 0.0539 | 0.1817 | 0.3724 | 0.0005 | 0.873 |
| 45 | 3.62 | 0.0273 | 0.0999 | 0.2068 | 0.0001 | 1.59 |
| 46 | 3.74 | 0.0397 | 0.1429 | 0.2951 | 0.0002 | 1.11 |
| 47 | 3.83 | 0.0437 | 0.1565 | 0.3231 | 0.0009 | 1.01 |
| 48 | 3.93 | 0.0343 | 0.1237 | 0.2569 | 0.0004 | 1.28 |
| 49 | 3.95 | 0.0453 | 0.1559 | 0.3201 | 0.0002 | 1.02 |
| 50 | 3.98 | 0.0423 | 0.1470 | 0.3031 | 0.0003 | 1.08 |
| 51 | 4.08 | 0.0367 | 0.1297 | 0.2673 | 0.0011 | 1.22 |
| 52 | 4.20 | 0.0421 | 0.1483 | 0.3067 | 0.0002 | 1.07 |
| 53 | 4.24 | 0.0340 | 0.1202 | 0.2483 | 0.0004 | 1.32 |
| 54 | 4.28 | 0.0416 | 0.1419 | 0.2917 | 0.0010 | 1.11 |
| 55 | 4.32 | 0.0448 | 0.1474 | 0.3023 | 0.0008 | 1.07 |
| 56 | 4.40 | 0.0433 | 0.1529 | 0.3165 | 0.0008 | 1.04 |
| 57 | 4.45 | 0.0564 | 0.1858 | 0.3791 | 0.0008 | 0.853 |
| 58 | 4.55 | 0.0359 | 0.1295 | 0.2694 | 0.0003 | 1.23 |
| 59 | 4.61 | 0.0364 | 0.1282 | 0.2659 | 0.0004 | 1.24 |
| 60 | 4.69 | 0.0472 | 0.1604 | 0.3291 | 0.0013 | 0.985 |
| 61 | 4.71 | 0.0555 | 0.1902 | 0.3922 | 0.0006 | 0.834 |
| 62 | 4.77 | 0.0396 | 0.1365 | 0.2810 | 0.0005 | 1.16 |
| 63 | 4.82 | 0.0433 | 0.1505 | 0.3112 | 0.0006 | 1.05 |
| 64 | 4.87 | 0.0447 | 0.1516 | 0.3114 | 0.0004 | 1.05 |
| 65 | 5.02 | 0.0458 | 0.1540 | 0.3171 | 0.0009 | 1.03 |
| 66 | 5.06 | 0.0487 | 0.1679 | 0.3470 | 0.0012 | 0.941 |
| 67 | 5.08 | 0.0418 | 0.1443 | 0.2985 | 0.0009 | 1.10 |
| 68 | 5.15 | 0.0410 | 0.1405 | 0.2898 | 0.0030 | 1.11 |
| 69 | 5.19 | 0.0440 | 0.1482 | 0.3048 | 0.0000 | 1.07 |
| 70 | 5.22 | 0.0511 | 0.1743 | 0.3595 | 0.0018 | 0.904 |
| 71 | 5.28 | 0.0518 | 0.1762 | 0.3624 | 0.0005 | 0.901 |
| 72 | 5.38 | 0.0471 | 0.1682 | 0.3497 | 0.0001 | 0.946 |
| 73 | 5.48 | 0.0508 | 0.1688 | 0.3472 | 0.0005 | 0.940 |
| 74 | 5.54 | 0.0599 | 0.1990 | 0.4089 | 0.0010 | 0.796 |
| 75 | 5.59 | 0.0568 | 0.1900 | 0.3910 | 0.0001 | 0.837 |
| 76 | 5.68 | 0.0593 | 0.2010 | 0.4146 | 0.0014 | 0.787 |
| 77 | 5.76 | 0.0600 | 0.2015 | 0.4142 | 0.0017 | 0.783 |
| 78 | 5.79 | 0.0567 | 0.1955 | 0.4039 | 0.0037 | 0.799 |
| 79 | 5.91 | 0.0620 | 0.2096 | 0.4317 | 0.0021 | 0.752 |
| 80 | 5.95 | 0.0616 | 0.2043 | 0.4210 | 0.0025 | 0.770 |
| 81 | 6.03 | 0.0513 | 0.1689 | 0.3467 | 0.0026 | 0.928 |
| 82 | 6.09 | 0.0818 | 0.2673 | 0.5467 | 0.0020 | 0.591 |
| 83 | 6.10 | 0.0660 | 0.2197 | 0.4504 | 0.0024 | 0.717 |
| 84 | 6.33 | 0.0760 | 0.2385 | 0.4867 | 0.0016 | 0.663 |
| 85 | 6.36 | 0.0593 | 0.1930 | 0.3975 | 0.0017 | 0.817 |
| 86 | 6.45 | 0.0648 | 0.2241 | 0.4650 | 0.0011 | 0.707 |
| 87 | 6.55 | 0.0619 | 0.2105 | 0.4351 | 0.0010 | 0.753 |
| 88 | 6.64 | 0.0918 | 0.2997 | 0.6144 | 0.0020 | 0.527 |
| 89 | 6.67 | 0.0673 | 0.2239 | 0.4626 | 0.0026 | 0.703 |
| 90 | 6.77 | 0.0659 | 0.2148 | 0.4412 | 0.0008 | 0.738 |
| 91 | 6.90 | 0.0937 | 0.3117 | 0.6418 | 0.0112 | 0.493 |
| 92 | 6.95 | 0.0774 | 0.2632 | 0.5456 | 0.0006 | 0.603 |
| 93 | 7.06 | 0.0612 | 0.2243 | 0.4700 | 0.0035 | 0.699 |
| 94 | 7.14 | 0.0542 | 0.1786 | 0.3698 | 0.0103 | 0.842 |
| 95 | 7.26 | 0.0702 | 0.2435 | 0.5064 | 0.0007 | 0.652 |
| 96 | 7.40 | 0.0875 | 0.2832 | 0.5828 | 0.0013 | 0.559 |
| 97 | 7.55 | 0.1180 | 0.3727 | 0.7608 | 0.0024 | 0.424 |
| 98 | 7.58 | 0.0885 | 0.2910 | 0.5991 | 0.0000 | 0.547 |
| 99 | 7.74 | 0.0786 | 0.2551 | 0.5235 | 0.0017 | 0.620 |
| 100 | 7.84 | 0.1063 | 0.3418 | 0.7033 | 0.0079 | 0.455 |
| 101 | 7.88 | 0.0801 | 0.2695 | 0.5597 | 0.0001 | 0.590 |
| 102 | 8.11 | 0.0823 | 0.2637 | 0.5413 | 0.0011 | 0.601 |
| 103 | 8.17 | 0.0982 | 0.3149 | 0.6465 | 0.0011 | 0.504 |
| 104 | 8.20 | 0.1002 | 0.3412 | 0.7071 | 0.0012 | 0.465 |
| 105 | 8.34 | 0.0784 | 0.2587 | 0.5325 | 0.0017 | 0.611 |
| 106 | 8.51 | 0.0806 | 0.2658 | 0.5481 | 0.0026 | 0.593 |
| 107 | 8.58 | 0.1277 | 0.4274 | 0.8848 | 0.0005 | 0.372 |
| 108 | 8.63 | 0.1086 | 0.3388 | 0.6937 | 0.0020 | 0.467 |
| 109 | 8.69 | 0.0964 | 0.3060 | 0.6280 | 0.0007 | 0.519 |
| 110 | 8.85 | 0.1043 | 0.3178 | 0.6476 | 0.0011 | 0.499 |
| 111 | 9.14 | 0.1402 | 0.4353 | 0.8894 | 0.0007 | 0.365 |
| 112 | 9.29 | 0.1283 | 0.4047 | 0.8289 | 0.0013 | 0.392 |
| 113 | 9.45 | 0.1142 | 0.3747 | 0.7751 | 0.0012 | 0.423 |
| 114 | 9.53 | 0.1162 | 0.3660 | 0.7495 | 0.0018 | 0.433 |
| 115 | 9.64 | 0.1356 | 0.4207 | 0.8612 | 0.0006 | 0.378 |
| 116 | 9.90 | 0.1394 | 0.4437 | 0.9174 | 0.0010 | 0.358 |
| 117 | 9.97 | 0.1743 | 0.5082 | 1.0292 | 0.0004 | 0.313 |
| 118 | 10.26 | 0.1323 | 0.3835 | 0.7775 | 0.0000 | 0.415 |
| 119 | 10.52 | 0.2252 | 0.6279 | 1.2690 | 0.0004 | 0.253 |
| 120 | 10.83 | 0.1911 | 0.5452 | 1.1125 | 0.0001 | 0.292 |
| 121 | 11.05 | 0.1868 | 0.5372 | 1.0904 | 0.0035 | 0.294 |
| 122 | 11.22 | 0.2231 | 0.5961 | 1.1954 | 0.0011 | 0.266 |
| 123 | 11.38 | 0.1783 | 0.4962 | 1.0132 | 0.0000 | 0.321 |
| 124 | 11.53 | 0.1880 | 0.5219 | 1.0535 | 0.0012 | 0.304 |
| 125 | 11.61 | 0.1671 | 0.4643 | 0.9456 | 0.0074 | 0.337 |
| 126 | 12.00 | 0.1791 | 0.4778 | 0.9592 | 0.0024 | 0.331 |
| 127 | 12.18 | 0.1907 | 0.4771 | 0.9454 | 0.0036 | 0.331 |
| 128 | 12.20 | 0.2063 | 0.5203 | 1.0366 | 0.0042 | 0.303 |
| 129 | 12.42 | 0.1853 | 0.4676 | 0.9315 | 0.0081 | 0.335 |
| 130 | 12.52 | 0.1788 | 0.4531 | 0.9019 | 0.0108 | 0.343 |
| 131 | 12.59 | 0.1771 | 0.4555 | 0.9099 | 0.0112 | 0.341 |
| 132 | 12.79 | 0.1820 | 0.4817 | 0.9647 | 0.0002 | 0.330 |
| 133 | 12.93 | 0.1795 | 0.4618 | 0.9183 | 0.0157 | 0.333 |
| 134 | 13.10 | 0.2301 | 0.5840 | 1.1603 | 0.0030 | 0.271 |
| 135 | 13.27 | 0.1975 | 0.5123 | 1.0220 | 0.0000 | 0.311 |
| 136 | 13.48 | 0.2147 | 0.5227 | 1.0320 | 0.0045 | 0.302 |
| 137 | 13.58 | 0.2495 | 0.5779 | 1.1296 | 0.0046 | 0.273 |
| 138 | 13.75 | 0.1768 | 0.4352 | 0.8608 | 0.0071 | 0.360 |
| 139 | 13.97 | 0.1749 | 0.4557 | 0.9113 | 0.0073 | 0.344 |
| 140 | 14.12 | 0.1901 | 0.4588 | 0.9059 | 0.0134 | 0.337 |
| 141 | 14.24 | 0.2003 | 0.4791 | 0.9419 | 0.0001 | 0.332 |
| 142 | 14.33 | 0.1698 | 0.4321 | 0.8591 | 0.0021 | 0.367 |
| 143 | 14.44 | 0.1926 | 0.4764 | 0.9408 | 0.0004 | 0.334 |
| 144 | 14.59 | 0.1976 | 0.4979 | 0.9877 | 0.0017 | 0.319 |
| 145 | 14.69 | 0.1804 | 0.4443 | 0.8764 | 0.0010 | 0.357 |
| 146 | 14.86 | 0.1668 | 0.4283 | 0.8517 | 0.0023 | 0.370 |
| 147 | 14.95 | 0.1426 | 0.3357 | 0.6587 | 0.0032 | 0.470 |
| 148 | 15.03 | 0.1148 | 0.2692 | 0.5272 | 0.0298 | 0.532 |
| 149 | 15.32 | 0.1480 | 0.3547 | 0.7005 | 0.0188 | 0.426 |
| 150 | 15.63 | 0.1972 | 0.5062 | 1.0038 | 0.0114 | 0.307 |
| 151 | 15.75 | 0.1811 | 0.5155 | 1.0393 | 0.0000 | 0.309 |
| 152 | 15.94 | 0.1645 | 0.4364 | 0.8719 | 0.0023 | 0.363 |
| 153 | 16.12 | 0.1490 | 0.3981 | 0.7987 | 0.0073 | 0.393 |
| 154 | 16.21 | 0.1443 | 0.3772 | 0.7539 | 0.0069 | 0.414 |
| 155 | 16.23 | 0.1481 | 0.3852 | 0.7679 | 0.0042 | 0.409 |
| 156 | 16.65 | 0.1544 | 0.4005 | 0.7973 | 0.0009 | 0.396 |
| 157 | 17.11 | 0.1243 | 0.3256 | 0.6491 | 0.0003 | 0.488 |
| 158 | 17.27 | 0.1705 | 0.4149 | 0.8152 | 0.0010 | 0.383 |
| 159 | 17.51 | 0.2016 | 0.4578 | 0.8857 | 0.0070 | 0.342 |
| 160 | 17.57 | 0.2319 | 0.5180 | 0.9971 | 0.0052 | 0.304 |
| 161 | 17.60 | 0.2642 | 0.5839 | 1.1246 | 0.0121 | 0.267 |
| 162 | 17.92 | 0.2640 | 0.5857 | 1.1286 | 0.0075 | 0.268 |
| 163 | 18.08 | 0.2405 | 0.5379 | 1.0377 | 0.0002 | 0.296 |
| 164 | 18.21 | 0.1968 | 0.4862 | 0.9570 | 0.0045 | 0.324 |
| 165 | 18.54 | 0.1688 | 0.4177 | 0.8226 | 0.0035 | 0.378 |
| 166 | 18.77 | 0.1688 | 0.4277 | 0.8467 | 0.0046 | 0.368 |
| 167 | 18.98 | 0.2191 | 0.5054 | 0.9816 | 0.0006 | 0.315 |
| 168 | 19.30 | 0.1946 | 0.4454 | 0.8620 | 0.0087 | 0.351 |
| 169 | 19.56 | 0.2312 | 0.4662 | 0.8798 | 0.0085 | 0.335 |
| 170 | 19.78 | 0.1942 | 0.4238 | 0.8126 | 0.0033 | 0.373 |
| 171 | 19.87 | 0.2410 | 0.5477 | 1.0567 | 0.0032 | 0.289 |
| 172 | 19.91 | 0.2380 | 0.4952 | 0.9346 | 0.0160 | 0.311 |
| 173 | 20.15 | 0.1843 | 0.4007 | 0.7654 | 0.0000 | 0.397 |
| 174 | 20.34 | 0.1563 | 0.3296 | 0.6271 | 0.0014 | 0.481 |
| 175 | 20.59 | 0.2110 | 0.4240 | 0.7942 | 0.0028 | 0.373 |
| 176 | 20.72 | 0.1560 | 0.3224 | 0.6088 | 0.0096 | 0.479 |
| 177 | 20.90 | 0.1982 | 0.3981 | 0.7459 | 0.0019 | 0.398 |
| 178 | 20.97 | 0.1592 | 0.3121 | 0.5824 | 0.0063 | 0.500 |
| 179 | 21.17 | 0.1992 | 0.3910 | 0.7276 | 0.0076 | 0.399 |
| 180 | 21.49 | 0.1737 | 0.3339 | 0.6184 | 0.0154 | 0.456 |
| 181 | 21.76 | 0.1510 | 0.2753 | 0.5027 | 0.0171 | 0.544 |
| 182 | 21.81 | 0.1843 | 0.3337 | 0.6084 | 0.0035 | 0.472 |
| 183 | 21.94 | 0.1680 | 0.3120 | 0.5725 | 0.0023 | 0.506 |
| 184 | 22.07 | 0.2012 | 0.3837 | 0.7073 | 0.0031 | 0.411 |
| 185 | 22.33 | 0.3001 | 0.5126 | 0.9202 | 0.0069 | 0.306 |
| 186 | 22.50 | 0.3716 | 0.6189 | 1.1037 | 0.0154 | 0.251 |
| 187 | 22.75 | 0.1890 | 0.3193 | 0.5712 | 0.0044 | 0.492 |
| 188 | 22.93 | 0.1486 | 0.2664 | 0.4822 | 0.0000 | 0.598 |
| 189 | 23.08 | 0.1804 | 0.3216 | 0.5811 | 0.0133 | 0.475 |
| 190 | 23.28 | 0.2030 | 0.3488 | 0.6246 | 0.0002 | 0.456 |
| 191 | 23.58 | 0.2062 | 0.3617 | 0.6500 | 0.0039 | 0.435 |
| 192 | 24.20 | 0.1663 | 0.2754 | 0.4872 | 0.1123 | 0.410 |

Over the whole mesh at 300 K, with the branches numbered by frequency and the means weighted by heat capacity:

| Branch | Mean THz | Heat capacity (kJ/(m³ K)) | Mean speed (km/s) | Mean width (THz) | Particle conductivity (mW/(m K)) |
| --- | --- | --- | --- | --- | --- |
| 1 | 0.73 | 12.7 | 1.200 | 0.0143 | 161.3 |
| 2 | 0.84 | 12.7 | 1.168 | 0.0165 | 123.9 |
| 3 | 0.99 | 12.7 | 0.879 | 0.0210 | 74.5 |
| 4 | 1.10 | 12.9 | 0.563 | 0.0236 | 14.4 |
| 5 | 1.18 | 12.9 | 0.438 | 0.0265 | 7.1 |
| 6 | 1.24 | 12.9 | 0.404 | 0.0303 | 5.7 |
| 7 | 1.32 | 12.9 | 0.414 | 0.0330 | 5.4 |
| 8 | 1.39 | 12.9 | 0.349 | 0.0359 | 3.5 |
| 9 | 1.46 | 12.9 | 0.339 | 0.0413 | 2.9 |
| 10 | 1.52 | 12.9 | 0.324 | 0.0436 | 2.3 |
| 11 | 1.59 | 12.8 | 0.301 | 0.0442 | 2.1 |
| 12 | 1.64 | 12.8 | 0.285 | 0.0480 | 1.6 |
| 13 | 1.70 | 12.8 | 0.292 | 0.0524 | 1.6 |
| 14 | 1.76 | 12.8 | 0.288 | 0.0510 | 1.5 |
| 15 | 1.82 | 12.8 | 0.260 | 0.0525 | 1.2 |
| 16 | 1.88 | 12.8 | 0.259 | 0.0536 | 1.3 |
| 17 | 1.93 | 12.8 | 0.232 | 0.0508 | 0.9 |
| 18 | 1.99 | 12.8 | 0.254 | 0.0509 | 1.3 |
| 19 | 2.04 | 12.8 | 0.234 | 0.0556 | 0.9 |
| 20 | 2.09 | 12.8 | 0.220 | 0.0597 | 0.8 |
| 21 | 2.14 | 12.8 | 0.197 | 0.0580 | 0.6 |
| 22 | 2.20 | 12.8 | 0.255 | 0.0603 | 1.0 |
| 23 | 2.26 | 12.8 | 0.271 | 0.0627 | 1.0 |
| 24 | 2.33 | 12.8 | 0.255 | 0.0701 | 0.8 |
| 25 | 2.39 | 12.8 | 0.263 | 0.0692 | 0.9 |
| 26 | 2.45 | 12.8 | 0.238 | 0.0689 | 0.7 |
| 27 | 2.51 | 12.7 | 0.222 | 0.0728 | 0.6 |
| 28 | 2.56 | 12.7 | 0.231 | 0.0817 | 0.6 |
| 29 | 2.63 | 12.7 | 0.267 | 0.0866 | 0.7 |
| 30 | 2.68 | 12.7 | 0.330 | 0.0898 | 1.1 |
| 31 | 2.75 | 12.7 | 0.250 | 0.0942 | 0.6 |
| 32 | 2.82 | 12.7 | 0.244 | 0.0938 | 0.6 |
| 33 | 2.88 | 12.7 | 0.184 | 0.0954 | 0.3 |
| 34 | 2.94 | 12.7 | 0.268 | 0.0961 | 0.7 |
| 35 | 3.02 | 12.7 | 0.195 | 0.0952 | 0.4 |
| 36 | 3.08 | 12.7 | 0.191 | 0.1080 | 0.3 |
| 37 | 3.15 | 12.6 | 0.243 | 0.1056 | 0.5 |
| 38 | 3.22 | 12.6 | 0.253 | 0.1103 | 0.6 |
| 39 | 3.28 | 12.6 | 0.208 | 0.1051 | 0.4 |
| 40 | 3.34 | 12.6 | 0.174 | 0.1086 | 0.3 |
| 41 | 3.40 | 12.6 | 0.268 | 0.1148 | 0.5 |
| 42 | 3.46 | 12.6 | 0.215 | 0.1167 | 0.4 |
| 43 | 3.51 | 12.6 | 0.191 | 0.1290 | 0.2 |
| 44 | 3.60 | 12.6 | 0.263 | 0.1386 | 0.4 |
| 45 | 3.68 | 12.6 | 0.299 | 0.1295 | 0.6 |
| 46 | 3.78 | 12.5 | 0.238 | 0.1583 | 0.3 |
| 47 | 3.83 | 12.5 | 0.236 | 0.1569 | 0.3 |
| 48 | 3.91 | 12.5 | 0.278 | 0.1605 | 0.4 |
| 49 | 3.98 | 12.5 | 0.261 | 0.1510 | 0.4 |
| 50 | 4.03 | 12.5 | 0.208 | 0.1421 | 0.3 |
| 51 | 4.09 | 12.5 | 0.252 | 0.1449 | 0.4 |
| 52 | 4.17 | 12.4 | 0.233 | 0.1388 | 0.4 |
| 53 | 4.23 | 12.4 | 0.184 | 0.1327 | 0.2 |
| 54 | 4.28 | 12.4 | 0.225 | 0.1464 | 0.3 |
| 55 | 4.33 | 12.4 | 0.200 | 0.1466 | 0.2 |
| 56 | 4.40 | 12.4 | 0.209 | 0.1407 | 0.3 |
| 57 | 4.46 | 12.4 | 0.218 | 0.1498 | 0.3 |
| 58 | 4.52 | 12.4 | 0.197 | 0.1408 | 0.2 |
| 59 | 4.57 | 12.4 | 0.260 | 0.1466 | 0.4 |
| 60 | 4.64 | 12.3 | 0.216 | 0.1479 | 0.3 |
| 61 | 4.70 | 12.3 | 0.286 | 0.1463 | 0.5 |
| 62 | 4.76 | 12.3 | 0.239 | 0.1510 | 0.4 |
| 63 | 4.82 | 12.3 | 0.240 | 0.1522 | 0.3 |
| 64 | 4.89 | 12.3 | 0.233 | 0.1516 | 0.3 |
| 65 | 4.95 | 12.3 | 0.264 | 0.1557 | 0.4 |
| 66 | 5.01 | 12.2 | 0.231 | 0.1603 | 0.3 |
| 67 | 5.07 | 12.2 | 0.242 | 0.1609 | 0.3 |
| 68 | 5.15 | 12.2 | 0.211 | 0.1527 | 0.3 |
| 69 | 5.22 | 12.2 | 0.180 | 0.1620 | 0.2 |
| 70 | 5.28 | 12.2 | 0.218 | 0.1675 | 0.3 |
| 71 | 5.34 | 12.2 | 0.212 | 0.1728 | 0.2 |
| 72 | 5.43 | 12.1 | 0.229 | 0.1777 | 0.3 |
| 73 | 5.51 | 12.1 | 0.206 | 0.1777 | 0.2 |
| 74 | 5.56 | 12.1 | 0.161 | 0.1763 | 0.1 |
| 75 | 5.62 | 12.1 | 0.221 | 0.1801 | 0.2 |
| 76 | 5.70 | 12.1 | 0.218 | 0.1925 | 0.2 |
| 77 | 5.77 | 12.0 | 0.212 | 0.1925 | 0.2 |
| 78 | 5.83 | 12.0 | 0.176 | 0.1982 | 0.1 |
| 79 | 5.90 | 12.0 | 0.188 | 0.2084 | 0.2 |
| 80 | 5.95 | 12.0 | 0.173 | 0.2141 | 0.1 |
| 81 | 6.03 | 12.0 | 0.188 | 0.2247 | 0.1 |
| 82 | 6.08 | 11.9 | 0.172 | 0.2075 | 0.1 |
| 83 | 6.14 | 11.9 | 0.176 | 0.2145 | 0.1 |
| 84 | 6.27 | 11.9 | 0.284 | 0.2042 | 0.4 |
| 85 | 6.34 | 11.9 | 0.226 | 0.2218 | 0.2 |
| 86 | 6.44 | 11.8 | 0.273 | 0.2354 | 0.3 |
| 87 | 6.52 | 11.8 | 0.230 | 0.2292 | 0.2 |
| 88 | 6.67 | 11.8 | 0.183 | 0.2565 | 0.1 |
| 89 | 6.75 | 11.7 | 0.186 | 0.2541 | 0.1 |
| 90 | 6.82 | 11.7 | 0.175 | 0.2271 | 0.1 |
| 91 | 6.89 | 11.7 | 0.175 | 0.2791 | 0.1 |
| 92 | 6.98 | 11.7 | 0.151 | 0.2428 | 0.1 |
| 93 | 7.05 | 11.6 | 0.149 | 0.2250 | 0.1 |
| 94 | 7.13 | 11.6 | 0.119 | 0.2191 | 0.1 |
| 95 | 7.30 | 11.5 | 0.356 | 0.2791 | 0.4 |
| 96 | 7.41 | 11.5 | 0.272 | 0.3115 | 0.2 |
| 97 | 7.54 | 11.5 | 0.197 | 0.3001 | 0.1 |
| 98 | 7.64 | 11.4 | 0.238 | 0.3094 | 0.1 |
| 99 | 7.75 | 11.4 | 0.189 | 0.2953 | 0.1 |
| 100 | 7.84 | 11.3 | 0.217 | 0.3223 | 0.1 |
| 101 | 7.95 | 11.3 | 0.209 | 0.2649 | 0.1 |
| 102 | 8.04 | 11.3 | 0.295 | 0.3044 | 0.2 |
| 103 | 8.14 | 11.2 | 0.248 | 0.2976 | 0.2 |
| 104 | 8.23 | 11.2 | 0.255 | 0.2667 | 0.2 |
| 105 | 8.34 | 11.2 | 0.252 | 0.2671 | 0.2 |
| 106 | 8.52 | 11.1 | 0.210 | 0.2784 | 0.1 |
| 107 | 8.62 | 11.1 | 0.204 | 0.2905 | 0.1 |
| 108 | 8.72 | 11.0 | 0.340 | 0.3278 | 0.3 |
| 109 | 8.85 | 11.0 | 0.322 | 0.3361 | 0.2 |
| 110 | 9.01 | 10.9 | 0.471 | 0.3573 | 0.5 |
| 111 | 9.16 | 10.8 | 0.266 | 0.3565 | 0.2 |
| 112 | 9.29 | 10.8 | 0.300 | 0.4413 | 0.2 |
| 113 | 9.41 | 10.7 | 0.368 | 0.4026 | 0.3 |
| 114 | 9.53 | 10.7 | 0.399 | 0.4036 | 0.3 |
| 115 | 9.70 | 10.6 | 0.377 | 0.4615 | 0.2 |
| 116 | 9.86 | 10.5 | 0.421 | 0.4612 | 0.3 |
| 117 | 10.03 | 10.5 | 0.512 | 0.4574 | 0.5 |
| 118 | 10.42 | 10.3 | 0.472 | 0.4207 | 0.5 |
| 119 | 10.68 | 10.2 | 0.540 | 0.5758 | 0.4 |
| 120 | 10.91 | 10.1 | 0.314 | 0.5501 | 0.1 |
| 121 | 11.06 | 10.0 | 0.303 | 0.5560 | 0.1 |
| 122 | 11.17 | 10.0 | 0.352 | 0.5843 | 0.2 |
| 123 | 11.44 | 9.8 | 0.320 | 0.5622 | 0.1 |
| 124 | 11.59 | 9.8 | 0.363 | 0.4800 | 0.2 |
| 125 | 11.74 | 9.7 | 0.474 | 0.5023 | 0.3 |
| 126 | 12.04 | 9.6 | 0.254 | 0.5290 | 0.1 |
| 127 | 12.18 | 9.5 | 0.453 | 0.5189 | 0.3 |
| 128 | 12.39 | 9.4 | 0.331 | 0.5113 | 0.2 |
| 129 | 12.51 | 9.4 | 0.250 | 0.4639 | 0.1 |
| 130 | 12.59 | 9.3 | 0.238 | 0.4505 | 0.1 |
| 131 | 12.70 | 9.3 | 0.369 | 0.4648 | 0.2 |
| 132 | 12.84 | 9.2 | 0.222 | 0.4938 | 0.1 |
| 133 | 12.93 | 9.2 | 0.181 | 0.4759 | 0.0 |
| 134 | 13.10 | 9.1 | 0.459 | 0.5118 | 0.3 |
| 135 | 13.34 | 9.0 | 0.293 | 0.5610 | 0.1 |
| 136 | 13.49 | 8.9 | 0.261 | 0.5343 | 0.1 |
| 137 | 13.60 | 8.8 | 0.262 | 0.5107 | 0.1 |
| 138 | 13.74 | 8.8 | 0.247 | 0.4900 | 0.1 |
| 139 | 13.95 | 8.7 | 0.244 | 0.4404 | 0.1 |
| 140 | 14.10 | 8.6 | 0.203 | 0.4207 | 0.1 |
| 141 | 14.30 | 8.5 | 0.196 | 0.4879 | 0.1 |
| 142 | 14.38 | 8.5 | 0.230 | 0.4832 | 0.1 |
| 143 | 14.50 | 8.4 | 0.287 | 0.4870 | 0.1 |
| 144 | 14.63 | 8.3 | 0.255 | 0.4573 | 0.1 |
| 145 | 14.75 | 8.3 | 0.301 | 0.4305 | 0.1 |
| 146 | 14.88 | 8.2 | 0.131 | 0.4193 | 0.0 |
| 147 | 14.99 | 8.2 | 0.211 | 0.3556 | 0.1 |
| 148 | 15.09 | 8.1 | 0.413 | 0.3626 | 0.4 |
| 149 | 15.35 | 8.0 | 0.304 | 0.3892 | 0.1 |
| 150 | 15.58 | 7.9 | 0.384 | 0.5236 | 0.2 |
| 151 | 15.84 | 7.8 | 0.302 | 0.4912 | 0.1 |
| 152 | 16.01 | 7.7 | 0.396 | 0.4769 | 0.2 |
| 153 | 16.15 | 7.6 | 0.253 | 0.4253 | 0.1 |
| 154 | 16.27 | 7.6 | 0.476 | 0.4208 | 0.3 |
| 155 | 16.51 | 7.4 | 0.802 | 0.3853 | 1.0 |
| 156 | 16.82 | 7.3 | 0.710 | 0.4378 | 0.8 |
| 157 | 17.20 | 7.1 | 0.335 | 0.4332 | 0.1 |
| 158 | 17.34 | 7.1 | 0.365 | 0.4815 | 0.1 |
| 159 | 17.48 | 7.0 | 0.415 | 0.4778 | 0.2 |
| 160 | 17.61 | 6.9 | 0.371 | 0.5005 | 0.1 |
| 161 | 17.77 | 6.9 | 0.407 | 0.5094 | 0.2 |
| 162 | 17.90 | 6.8 | 0.442 | 0.4941 | 0.2 |
| 163 | 18.20 | 6.7 | 0.421 | 0.5298 | 0.2 |
| 164 | 18.44 | 6.6 | 0.599 | 0.4998 | 0.3 |
| 165 | 18.61 | 6.5 | 0.410 | 0.4695 | 0.2 |
| 166 | 18.84 | 6.4 | 0.601 | 0.4675 | 0.4 |
| 167 | 19.11 | 6.3 | 0.360 | 0.4593 | 0.1 |
| 168 | 19.31 | 6.2 | 0.539 | 0.4600 | 0.3 |
| 169 | 19.52 | 6.1 | 0.475 | 0.4734 | 0.2 |
| 170 | 19.81 | 5.9 | 0.290 | 0.4777 | 0.1 |
| 171 | 19.91 | 5.9 | 0.339 | 0.4848 | 0.1 |
| 172 | 20.05 | 5.8 | 0.305 | 0.4824 | 0.1 |
| 173 | 20.22 | 5.8 | 0.317 | 0.4302 | 0.1 |
| 174 | 20.42 | 5.7 | 0.517 | 0.4284 | 0.3 |
| 175 | 20.67 | 5.6 | 0.457 | 0.3969 | 0.2 |
| 176 | 20.83 | 5.5 | 0.376 | 0.3871 | 0.2 |
| 177 | 21.01 | 5.4 | 0.427 | 0.3514 | 0.2 |
| 178 | 21.16 | 5.4 | 0.504 | 0.3681 | 0.3 |
| 179 | 21.31 | 5.3 | 0.429 | 0.3890 | 0.2 |
| 180 | 21.53 | 5.2 | 0.488 | 0.3160 | 0.3 |
| 181 | 21.74 | 5.1 | 0.260 | 0.3130 | 0.1 |
| 182 | 21.89 | 5.1 | 0.334 | 0.3502 | 0.1 |
| 183 | 22.00 | 5.0 | 0.298 | 0.3457 | 0.1 |
| 184 | 22.15 | 5.0 | 0.446 | 0.3732 | 0.2 |
| 185 | 22.36 | 4.9 | 0.425 | 0.4349 | 0.1 |
| 186 | 22.52 | 4.8 | 0.324 | 0.4519 | 0.1 |
| 187 | 22.83 | 4.7 | 0.238 | 0.3178 | 0.1 |
| 188 | 23.01 | 4.6 | 0.297 | 0.3177 | 0.1 |
| 189 | 23.16 | 4.6 | 0.390 | 0.3335 | 0.1 |
| 190 | 23.42 | 4.5 | 0.449 | 0.3549 | 0.2 |
| 191 | 23.67 | 4.4 | 0.599 | 0.3934 | 0.3 |
| 192 | 24.22 | 4.2 | 0.275 | 0.4236 | 0.1 |

The heat capacity comes to 1.97 MJ/(m³ K), and the last column to 0.460 W/(m K). The mean mode moves at 0.30 km/s and has a width of 0.25 THz, against a mean spacing between branches of 24.30/192 = 0.13 THz. Weighted by the particle conductivity, the median speed is 1.82 km/s, the median lifetime 13 ps and the median mean free path 32 nm.

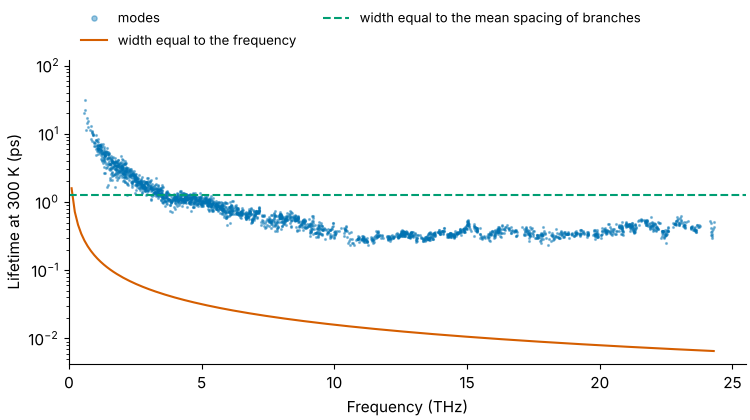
The lifetimes at 300 K of 2,500 modes of S1, picked at random from the mesh's distinct wave vectors. Modes below the dashed line overlap their neighbours, as do some above it where branches crowd. Below the solid line a mode would hardly oscillate, and none of those drawn lies there.

### The conductivity

Conductivities are in W/(m K). x, y and z are the Cartesian axes in which the conventional cell's unit vectors are a = (1.000, 0.000, 0.000), b = (0.090, 0.996, 0.000), c = (0.252, 0.345, 0.904).

| T (K) | xx | yy | zz | yz | xz | xy | Mean as particles | Mean between branches | Mean in total | Width ÷ frequency, capped at 100%, mean by heat capacity |
| --- | --- | --- | --- | --- | --- | --- | --- | --- | --- | --- |
| 50 | 4.104 | 4.066 | 3.647 | −0.741 | 0.514 | −0.015 | 3.905 | 0.034 | 3.939 | 0.3% |
| 100 | 1.761 | 1.702 | 1.521 | −0.303 | 0.219 | 0.002 | 1.535 | 0.126 | 1.661 | 0.9% |
| 150 | 1.261 | 1.182 | 1.068 | −0.206 | 0.159 | 0.005 | 0.958 | 0.212 | 1.170 | 1.5% |
| 200 | 1.075 | 0.983 | 0.896 | −0.167 | 0.136 | 0.008 | 0.701 | 0.284 | 0.985 | 2.1% |
| 300 | 0.940 | 0.837 | 0.769 | −0.134 | 0.115 | 0.012 | 0.460 | 0.389 | 0.849 | 3.2% |
| 400 | 0.892 | 0.784 | 0.722 | −0.120 | 0.104 | 0.015 | 0.344 | 0.455 | 0.799 | 4.3% |
| 500 | 0.869 | 0.758 | 0.699 | −0.111 | 0.098 | 0.018 | 0.275 | 0.500 | 0.775 | 5.4% |
| 600 | 0.855 | 0.744 | 0.687 | −0.106 | 0.094 | 0.019 | 0.229 | 0.533 | 0.762 | 6.4% |
| 750 | 0.844 | 0.731 | 0.678 | −0.100 | 0.089 | 0.021 | 0.184 | 0.568 | 0.751 | 8.0% |
| 900 | 0.839 | 0.725 | 0.675 | −0.096 | 0.085 | 0.022 | 0.153 | 0.593 | 0.746 | 9.6% |

At 300 K the principal values are 0.632, 0.897 and 1.02, and the terms between branches give 46% of the mean. From 300 to 600 K the mean goes as T to the power −0.16, where particles with a classical heat capacity would give −1. The value at 50 K hangs on few modes, and is the least sure.

With the heat capacity C, the mean conductivity gives the diffusivity κ/C, which sets how fast a change of temperature spreads, and the effusivity √(κC), which sets how much heat a surface takes up.

| T (K) | κ (W/(m K)) | C (MJ/(m³ K)) | Diffusivity (mm²/s) | Effusivity (W √s/(m² K)) |
| --- | --- | --- | --- | --- |
| 100 | 1.66 | 1.02 | 1.62 | 1300 |
| 300 | 0.849 | 1.97 | 0.430 | 1290 |
| 600 | 0.762 | 2.32 | 0.329 | 1330 |

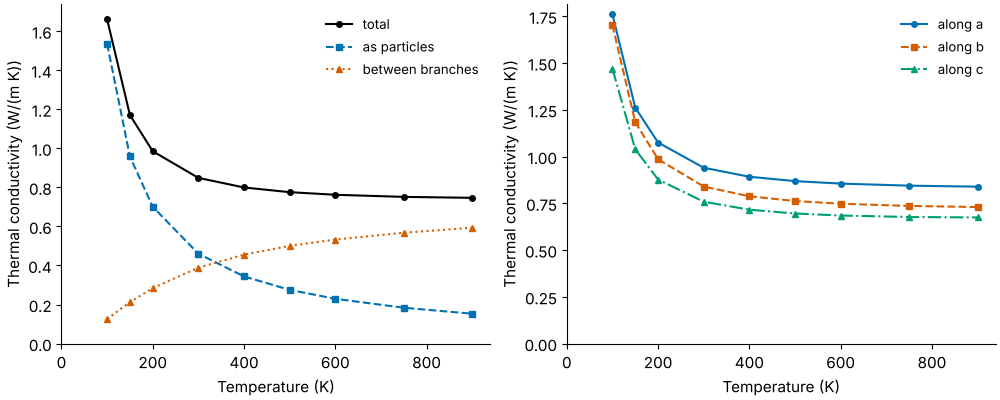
The lattice's thermal conductivity of S1, from the first run (on a mesh, with Lorentzian lines), as the mean over directions with its two parts (left), and in total along the conventional cell's axes (right).

### Which phonons carry it

| Frequency (THz) | Particle conductivity at 300 K (mW/(m K)) |
| --- | --- |
| 0.00 to 1.21 | 381.2 |
| 1.21 to 2.43 | 37.5 |
| 2.43 to 3.64 | 9.8 |
| 3.64 to 4.86 | 6.6 |
| 4.86 to 6.07 | 4.0 |
| 6.07 to 7.29 | 2.0 |
| 7.29 to 8.50 | 1.9 |
| 8.50 to 9.72 | 2.3 |
| 9.72 to 10.93 | 1.8 |
| 10.93 to 12.15 | 1.1 |
| 12.15 to 13.36 | 1.3 |
| 13.36 to 14.58 | 0.6 |
| 14.58 to 15.79 | 1.0 |
| 15.79 to 17.01 | 2.4 |
| 17.01 to 18.22 | 1.1 |
| 18.22 to 19.44 | 1.4 |
| 19.44 to 20.65 | 0.9 |
| 20.65 to 21.87 | 1.4 |
| 21.87 to 23.08 | 0.8 |
| 23.08 to 24.30 | 0.7 |

| Mean free path up to (nm) | Share of the particle conductivity |
| --- | --- |
| 0.12 | 0.5% |
| 0.24 | 2.7% |
| 0.48 | 6.6% |
| 0.96 | 9.9% |
| 1.9 | 13.4% |
| 3.9 | 16.9% |
| 7.7 | 23.8% |
| 15 | 31.1% |
| 31 | 48.0% |
| 62 | 80.3% |

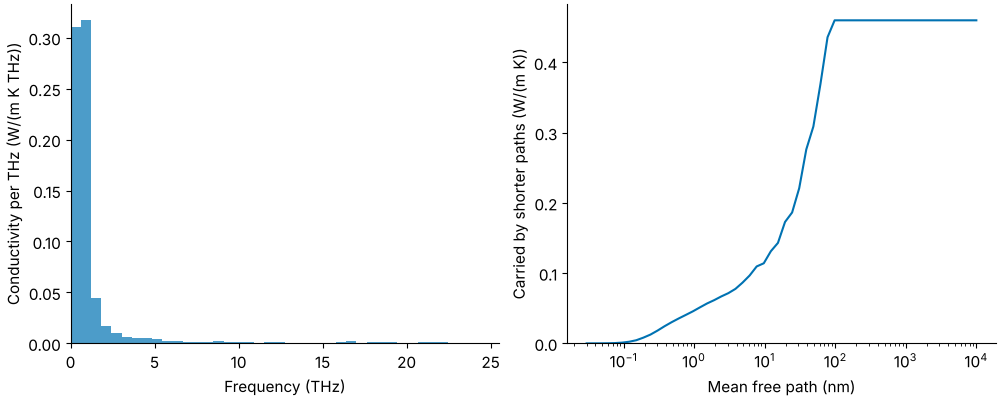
Which phonons of S1 carry the particle part of the conductivity at 300 K, by frequency (left) and accumulated over mean free path (right). Half of it comes from under 0.7 THz, and half from paths shorter than 32 nm.

Walls a distance L apart add a rate of about v/L to each mode. This is the mean conductivity with them, taking the terms between branches as unchanged, beside that of an isotopically pure crystal.

| T (K) | Large crystal | L = 10 nm | L = 30 nm | L = 100 nm | L = 1,000 nm | No isotopes |
| --- | --- | --- | --- | --- | --- | --- |
| 100 | 1.66 | 0.398 | 0.608 | 0.938 | 1.50 | 1.66 |
| 300 | 0.849 | 0.559 | 0.647 | 0.745 | 0.834 | 0.849 |
| 600 | 0.762 | 0.648 | 0.694 | 0.733 | 0.758 | 0.762 |

### Convergence

At 300 K, as means over directions in W/(m K):

| Run | Wave vectors | Range of the constants (Å) | As particles | Between branches | Total |
| --- | --- | --- | --- | --- | --- |
| Main | 64 | 5.69 | 0.460 | 0.389 | 0.849 |
| Coarser mesh | 27 | 5.69 | 0.380 | 0.386 | 0.766 |
| Coarser mesh and shorter range | 27 | 4.67 | 0.316 | 0.388 | 0.704 |

The bar below also uses the test against r²SCAN+rVV10 that was made for the thermal expansion, in which the potential's harmonic forces were 0.99 times DFT's, and its anharmonic ones 0.99 times.

The runs' differences give an error bar on the mean at 300 K. Where the finer mesh gives more, what a mesh misses is taken to go as its spacing. The particle part goes as the harmonic constants to the power 3.5, over the square of the cubic ones, and the coherence roughly as the root of the harmonic ones. Scaling each set to match DFT's forces gives the last two rows.

| Source | Arithmetic | Change (W/(m K)) |
| --- | --- | --- |
| Mesh, carried on to an endless one | (0.849 − 0.766)/(∛(64/27) − 1) | 0.249 |
| Range of the constants | 0.704 − 0.766 | −0.062 |
| The potential against DFT, in the particle part | 0.460 × (0.99²/0.99^3.5 − 1) | 0.007 |
| The potential against DFT, in the coherence | 0.389 × (1/√0.99 − 1) | 0.002 |

The root of the sum of their squares is 0.257 W/(m K).

A finite mesh misses the longest sound waves, and relaxation times treat collisions that keep the crystal momentum as if they resisted the flow. Both tend to make the value too low, and leaving out four-phonon scattering and defects makes it too high.

## The polymorph's values

At 300 K the mean is 0.8 ± 0.3 W/(m K). That bar is the mean's alone, and covers the mesh and the range of the third-order constants, and the potential's difference from DFT. It doesn't cover the harmonic supercell's size, four-phonon scattering, the shift of frequencies with temperature or defects, which may matter more.

At 300 K S1 conducts 0.940, 0.840 and 0.759 W/(m K) along its conventional axes a, b and c. Half of its particle part comes from mean free paths under 32 nm, and grains of 30 nm would bring the mean down to 0.647 W/(m K).

For Zn in S1 47% of the rms force isn't harmonic at 600 K, so that element's motion is rough from there. No separate long-range electric term is added to the phonons, so the splitting of longitudinal from transverse optical modes is missing at Γ and rough near it. The values are for a perfect crystal, and assume that the phase survives at each temperature.


